# Carrier masses: Cs3MgZnNiF9, polymorph F1

The bands are VASP's, in r²SCAN, with a Hubbard U where the polymorph has one.

The nominal charges in Cs3MgZnNiF9 are Cs +1, Mg +2, Zn +2, Ni +2 and F -1.

## Carrier masses of Cs3MgZnNiF9 (F1)

The values are those of one ordering, F1-8, which stands for 67% of the polymorph at 300 K. The other orderings are left out, and so is the scattering by disorder.

### The bands

The cell, in Å, is the one relaxed in r²SCAN+rVV10, with 30 atoms. Tensors below are in its Cartesian frame, directions in square brackets are the nearest short multiples of its vectors, within 8°, and k-points are fractions of its reciprocal vectors.

```
    0.0000    -6.1046     0.0000
   -7.5842     3.0523     0.0037
    2.4536     0.0000   -10.2830
```

The density was found in r²SCAN+U without spin–orbit coupling, in VASP, with plane waves to 500 eV on a 5×5×3 mesh. rVV10, which serves the forces, is left out. U − J is 2.6 eV on Ni d, as fixed by matching HSE06's moment in this compound. The moments were started opposed, as in the lowest of the calculated orders, and the cell ended with 0.0 μB. That state is kept at every temperature.

VASP printed these iterations, with the energy, its change and the residuals:

```
       N       E                     dE             d eps       ncg     rms          rms(c)
DAV:   1     0.494593209702E+04    0.49459E+04   -0.10073E+05 21010   0.250E+03
DAV:   2     0.101633624094E+04   -0.39296E+04   -0.37097E+04 23960   0.952E+02
DAV:   3    -0.257502688807E+03   -0.12738E+04   -0.12201E+04 28610   0.559E+02
DAV:   4    -0.438362613053E+03   -0.18086E+03   -0.17762E+03 28760   0.229E+02
DAV:   5    -0.448432449351E+03   -0.10070E+02   -0.97544E+01 27910   0.482E+01
DAV:   6    -0.449800057484E+03   -0.13676E+01   -0.12983E+01 25420   0.153E+01    0.449E+01
DAV:   7    -0.358424040922E+03    0.91376E+02   -0.15673E+02 27370   0.153E+02    0.210E+01
DAV:   8    -0.356150661891E+03    0.22734E+01   -0.14497E+01 27840   0.710E+01    0.132E+01
DAV:   9    -0.354700870232E+03    0.14498E+01   -0.11508E+01 26440   0.774E+01    0.690E+00
DAV:  10    -0.355516945536E+03   -0.81608E+00   -0.69295E+00 28470   0.218E+01    0.486E+00
DAV:  11    -0.355531319465E+03   -0.14374E-01   -0.10229E+00 27750   0.150E+01    0.211E+00
DAV:  12    -0.355579097534E+03   -0.47778E-01   -0.17428E-01 28310   0.106E+01    0.888E-01
DAV:  13    -0.355579568072E+03   -0.47054E-03   -0.47772E-02 27990   0.460E+00    0.697E-01
DAV:  14    -0.355581768374E+03   -0.22003E-02   -0.21356E-02 26240   0.365E+00    0.348E-01
DAV:  15    -0.355581942792E+03   -0.17442E-03   -0.83197E-03 26970   0.614E-01    0.231E-01
DAV:  16    -0.355581853724E+03    0.89068E-04   -0.13046E-03 27380   0.621E-01    0.128E-01
DAV:  17    -0.355581749059E+03    0.10467E-03   -0.10214E-04 11990   0.346E-01    0.533E-02
DAV:  18    -0.355581696998E+03    0.52061E-04   -0.19511E-04 13680   0.366E-01    0.198E-02
DAV:  19    -0.355581686116E+03    0.10882E-04   -0.12416E-04 13040   0.146E-01    0.141E-02
DAV:  20    -0.355581670286E+03    0.15830E-04   -0.50928E-05 11410   0.199E-01    0.125E-02
DAV:  21    -0.355581688490E+03   -0.18204E-04   -0.64821E-05 11010   0.112E-01    0.138E-02
DAV:  22    -0.355581692076E+03   -0.35863E-05   -0.43879E-05 10620   0.137E-01
   1 F= -.35558169E+03 E0= -.35558169E+03  d E =-.352902E-19  mag=    -0.0000
```

Transport needs the bands' slopes within a few kT of each edge, which a uniform mesh smooths over where a valley is narrow. So the levels were found on an 8×8×4 mesh, and its spacing was then halved, up to three times, wherever a band bends sharply near an edge. That gave 92 distinct k-points, 78 of them on the uniform mesh. 22 valence and 8 conduction levels come within 1.2 eV of the edges, and BoltzTraP2 fitted each by a Fourier series that reaches 109 Å in real space. The density, the levels and the fit took 1822 s on 60 CPUs (Intel Xeon).

These are the levels in eV that VASP returned at those k-points, beginning with the nearest to either edge. V1 is the highest valence level and C1 the lowest conduction level.

| k | V3 | V2 | V1 | C1 | C2 | C3 |
| --- | --- | --- | --- | --- | --- | --- |
| (0, 0, 0) | 0.7622 | 0.7672 | 0.7672 | 6.4078 | 6.4078 | 6.4186 |
| (0, 0.5, 0) | 0.7786 | 0.8026 | 0.8026 | 6.4159 | 6.4159 | 6.4386 |
| (0, 0.5, 0.25) | 0.7758 | 0.8023 | 0.8023 | 6.4142 | 6.4142 | 6.4375 |
| (0, 0.5, 0.5) | 0.7727 | 0.8019 | 0.8019 | 6.4123 | 6.4123 | 6.4362 |
| (0.5, 0, 0) | 0.7529 | 0.7795 | 0.7795 | 6.4096 | 6.4096 | 6.4303 |
| (0.5, 0, 0.25) | 0.7532 | 0.7807 | 0.7807 | 6.4102 | 6.4102 | 6.4304 |
| (0.5, 0.125, −0.25) | 0.7539 | 0.7787 | 0.7787 | 6.4104 | 6.4104 | 6.4296 |
| (0.5, 0.125, 0) | 0.7535 | 0.7779 | 0.7779 | 6.4106 | 6.4106 | 6.4292 |
| (0.5, 0, 0.5) | 0.7534 | 0.7818 | 0.7818 | 6.4107 | 6.4107 | 6.4305 |
| (0.5, 0.125, 0.5) | 0.7541 | 0.7798 | 0.7798 | 6.4110 | 6.4110 | 6.4298 |
| (0.5, 0.125, 0.25) | 0.7537 | 0.7791 | 0.7791 | 6.4112 | 6.4112 | 6.4294 |
| (0.5, 0.25, 0.5) | 0.7551 | 0.7778 | 0.7778 | 6.4113 | 6.4113 | 6.4291 |
| (0.5, 0.25, 0.25) | 0.7546 | 0.7771 | 0.7771 | 6.4115 | 6.4115 | 6.4286 |
| (0.375, 0, 0.25) | 0.7544 | 0.7791 | 0.7791 | 6.4116 | 6.4116 | 6.4288 |
| (0.5, 0.25, 0) | 0.7541 | 0.7763 | 0.7763 | 6.4118 | 6.4118 | 6.4280 |
| (0, 0.375, 0.5) | 0.7712 | 0.7971 | 0.7971 | 6.4120 | 6.4120 | 6.4359 |
| (0.375, 0, 0) | 0.7543 | 0.7774 | 0.7774 | 6.4120 | 6.4120 | 6.4289 |
| (0.375, −0.25, −0.25) | 0.7527 | 0.7750 | 0.7750 | 6.4121 | 6.4121 | 6.4284 |
| (0.375, −0.25, 0.5) | 0.7531 | 0.7759 | 0.7759 | 6.4123 | 6.4123 | 6.4288 |
| (0, 0.25, 0.5) | 0.7676 | 0.7850 | 0.7850 | 6.4124 | 6.4124 | 6.4346 |
| (0, 0.375, 0) | 0.7762 | 0.7979 | 0.7979 | 6.4162 | 6.4162 | 6.4375 |
| (0.375, 0, 0.5) | 0.7548 | 0.7794 | 0.7794 | 6.4127 | 6.4127 | 6.4290 |
| (0.375, 0.125, 0) | 0.7584 | 0.7797 | 0.7797 | 6.4129 | 6.4129 | 6.4279 |
| (0, 0.375, −0.25) | 0.7724 | 0.7975 | 0.7975 | 6.4144 | 6.4144 | 6.4357 |
| (0, 0.375, 0.25) | 0.7748 | 0.7974 | 0.7974 | 6.4133 | 6.4133 | 6.4374 |
| (0.375, 0, −0.25) | 0.7547 | 0.7777 | 0.7777 | 6.4132 | 6.4132 | 6.4292 |
| (0.375, 0.125, 0.25) | 0.7581 | 0.7813 | 0.7813 | 6.4132 | 6.4132 | 6.4277 |
| (0.375, −0.25, 0) | 0.7524 | 0.7737 | 0.7737 | 6.4132 | 6.4132 | 6.4282 |
| (0.375, −0.25, 0.25) | 0.7528 | 0.7746 | 0.7746 | 6.4133 | 6.4133 | 6.4286 |
| (0, 0.25, 0.25) | 0.7705 | 0.7852 | 0.7852 | 6.4136 | 6.4136 | 6.4356 |
| (0.375, 0.125, −0.25) | 0.7587 | 0.7793 | 0.7793 | 6.4136 | 6.4136 | 6.4282 |
| (0.375, 0.125, 0.5) | 0.7585 | 0.7809 | 0.7809 | 6.4140 | 6.4140 | 6.4279 |
| (0, 0.25, −0.25) | 0.7670 | 0.7853 | 0.7853 | 6.4144 | 6.4144 | 6.4335 |
| (0.125, 0.375, 0.5) | 0.7728 | 0.7946 | 0.7946 | 6.4145 | 6.4145 | 6.4322 |
| (0.125, 0.25, 0.5) | 0.7694 | 0.7875 | 0.7875 | 6.4146 | 6.4146 | 6.4316 |
| (0.125, 0.25, 0.25) | 0.7720 | 0.7881 | 0.7881 | 6.4152 | 6.4152 | 6.4325 |
| (0.375, 0.25, 0) | 0.7633 | 0.7782 | 0.7782 | 6.4152 | 6.4152 | 6.4258 |
| (0.375, 0.25, 0.5) | 0.7638 | 0.7781 | 0.7781 | 6.4152 | 6.4152 | 6.4262 |
| (0.375, 0.25, 0.25) | 0.7632 | 0.7789 | 0.7789 | 6.4153 | 6.4153 | 6.4259 |
| (0.375, 0.25, −0.25) | 0.7639 | 0.7776 | 0.7776 | 6.4153 | 6.4153 | 6.4262 |
| (0.125, 0.375, 0) | 0.7777 | 0.7951 | 0.7951 | 6.4175 | 6.4175 | 6.4340 |
| (0, 0.125, 0.5) | 0.7644 | 0.7721 | 0.7721 | 6.4154 | 6.4154 | 6.4332 |
| (0.125, 0.375, 0.25) | 0.7758 | 0.7950 | 0.7950 | 6.4157 | 6.4157 | 6.4337 |
| (0.125, 0.375, −0.25) | 0.7748 | 0.7949 | 0.7949 | 6.4163 | 6.4163 | 6.4326 |
| (0, 0.125, 0.25) | 0.7656 | 0.7724 | 0.7724 | 6.4158 | 6.4158 | 6.4330 |
| (0, 0.125, −0.25) | 0.7632 | 0.7724 | 0.7724 | 6.4161 | 6.4161 | 6.4320 |
| (0.125, 0.125, 0.25) | 0.7665 | 0.7770 | 0.7770 | 6.4162 | 6.4162 | 6.4299 |
| (0.125, 0.125, 0.5) | 0.7653 | 0.7763 | 0.7763 | 6.4162 | 6.4162 | 6.4300 |
| (0, 0.25, 0) | 0.7700 | 0.7855 | 0.7855 | 6.4164 | 6.4164 | 6.4344 |
| (0, 0.188, −0.125) | 0.7655 | 0.7785 | 0.7785 | 6.4164 | 6.4164 | 6.4325 |
| (0, 0.125, 0.125) | 0.7652 | 0.7725 | 0.7725 | 6.4166 | 6.4166 | 6.4323 |
| (0.125, 0.25, −0.25) | 0.7697 | 0.7875 | 0.7875 | 6.4168 | 6.4168 | 6.4306 |
| (0.25, 0, 0.25) | 0.7586 | 0.7736 | 0.7736 | 6.4168 | 6.4168 | 6.4256 |
| (0, 0.125, −0.125) | 0.7635 | 0.7725 | 0.7725 | 6.4169 | 6.4169 | 6.4317 |
| (0.25, 0.125, 0.25) | 0.7633 | 0.7804 | 0.7804 | 6.4170 | 6.4170 | 6.4259 |
| (0, 0.188, 0) | 0.7668 | 0.7785 | 0.7785 | 6.4170 | 6.4170 | 6.4330 |
| (0.062, 0.125, −0.125) | 0.7644 | 0.7747 | 0.7747 | 6.4174 | 6.4174 | 6.4309 |
| (0, 0.125, 0) | 0.7643 | 0.7726 | 0.7726 | 6.4175 | 6.4175 | 6.4319 |
| (0, 0.062, 0.125) | 0.7633 | 0.7685 | 0.7685 | 6.4175 | 6.4175 | 6.4316 |
| (0, 0.062, −0.125) | 0.7624 | 0.7685 | 0.7685 | 6.4176 | 6.4176 | 6.4313 |
| (0.062, 0.062, 0.125) | 0.7642 | 0.7697 | 0.7697 | 6.4176 | 6.4176 | 6.4304 |
| (0, 0, 0.5) | 0.7632 | 0.7665 | 0.7665 | 6.4177 | 6.4177 | 6.4323 |
| (0.062, 0.125, 0) | 0.7654 | 0.7748 | 0.7748 | 6.4177 | 6.4177 | 6.4309 |
| (0.125, 0.25, 0) | 0.7723 | 0.7880 | 0.7880 | 6.4178 | 6.4178 | 6.4314 |
| (0, 0.062, 0) | 0.7628 | 0.7686 | 0.7686 | 6.4178 | 6.4178 | 6.4279 |
| (0.25, 0, 0.5) | 0.7588 | 0.7732 | 0.7732 | 6.4180 | 6.4180 | 6.4256 |
| (0, 0, 0.25) | 0.7627 | 0.7668 | 0.7668 | 6.4181 | 6.4181 | 6.4318 |
| (0.125, 0.125, −0.25) | 0.7647 | 0.7759 | 0.7759 | 6.4181 | 6.4181 | 6.4290 |
| (0.25, 0, 0) | 0.7586 | 0.7718 | 0.7718 | 6.4181 | 6.4181 | 6.4256 |
| (0.25, 0.125, 0) | 0.7636 | 0.7790 | 0.7790 | 6.4181 | 6.4181 | 6.4255 |
| (0, 0, 0.125) | 0.7623 | 0.7670 | 0.7670 | 6.4181 | 6.4181 | 6.4312 |
| (0.25, 0.125, 0.5) | 0.7632 | 0.7794 | 0.7794 | 6.4182 | 6.4182 | 6.4255 |
| (0.25, −0.125, 0.5) | 0.7572 | 0.7702 | 0.7702 | 6.4183 | 6.4183 | 6.4250 |
| (0.062, 0.062, 0) | 0.7635 | 0.7697 | 0.7697 | 6.4184 | 6.4184 | 6.4299 |
| (0.25, 0.25, 0.25) | 0.7704 | 0.7834 | 0.7834 | 6.4186 | 6.4186 | 6.4256 |
| (0.125, 0.125, 0) | 0.7660 | 0.7766 | 0.7766 | 6.4187 | 6.4187 | 6.4285 |
| (0.25, −0.125, 0.25) | 0.7571 | 0.7691 | 0.7691 | 6.4187 | 6.4187 | 6.4250 |
| (0.062, 0, −0.125) | 0.7627 | 0.7666 | 0.7666 | 6.4188 | 6.4188 | 6.4300 |
| (0.062, 0, 0) | 0.7627 | 0.7667 | 0.7667 | 6.4189 | 6.4190 | 6.4289 |
| (0.125, 0, 0.25) | 0.7633 | 0.7673 | 0.7673 | 6.4190 | 6.4190 | 6.4276 |
| (0.125, 0, 0.5) | 0.7634 | 0.7671 | 0.7671 | 6.4191 | 6.4191 | 6.4281 |
| (0.25, 0.25, 0.5) | 0.7699 | 0.7821 | 0.7821 | 6.4192 | 6.4192 | 6.4246 |
| (0.25, 0, −0.25) | 0.7588 | 0.7715 | 0.7715 | 6.4193 | 6.4193 | 6.4256 |
| (0.25, 0.125, −0.25) | 0.7634 | 0.7778 | 0.7778 | 6.4195 | 6.4195 | 6.4251 |
| (0.25, 0.375, 0.5) | 0.7751 | 0.7807 | 0.7807 | 6.4197 | 6.4197 | 6.4241 |
| (0.25, −0.125, 0) | 0.7570 | 0.7682 | 0.7682 | 6.4197 | 6.4197 | 6.4248 |
| (0.125, 0, −0.25) | 0.7633 | 0.7662 | 0.7662 | 6.4199 | 6.4199 | 6.4278 |
| (0.125, 0, 0) | 0.7632 | 0.7665 | 0.7665 | 6.4200 | 6.4200 | 6.4271 |
| (0.25, 0.25, 0) | 0.7715 | 0.7826 | 0.7826 | 6.4200 | 6.4200 | 6.4248 |
| (0.25, 0.375, 0.25) | 0.7763 | 0.7808 | 0.7808 | 6.4202 | 6.4202 | 6.4245 |
| (0.25, 0.25, −0.25) | 0.7710 | 0.7812 | 0.7812 | 6.4205 | 6.4205 | 6.4239 |
| (0.25, 0.375, 0) | 0.7778 | 0.7808 | 0.7808 | 6.4209 | 6.4209 | 6.4247 |

BoltzTraP2 returned 0.8026 eV for the valence band's top and 6.4078 eV for the conduction band's bottom. Their difference is a gap of 5.605 eV, against 3.655 eV in the run that relaxed the cell, which had rVV10 and other settings, and no Hubbard term. The gap is left as it is, with no hybrid's correction.

A series can swing between its points, so 40 further k-points beside the edges were calculated and kept out of the fit:

| k | V1 calculated | V1 fitted | C1 calculated | C1 fitted |
| --- | --- | --- | --- | --- |
| (−0.009, 0.003, 0.007) | 0.7672 | 0.7672 | 6.4085 | 6.4083 |
| (−0.007, 0.021, −0.039) | 0.7673 | 0.7673 | 6.4121 | 6.4104 |
| (0.024, −0.059, −0.024) | 0.7679 | 0.7679 | 6.4180 | 6.4168 |
| (0.044, −0.016, −0.102) | 0.7667 | 0.7667 | 6.4186 | 6.4178 |
| (−0.009, 0.379, 0.007) | 0.7978 | 0.7978 | 6.4161 | 6.4162 |
| (−0.007, 0.396, −0.039) | 0.7991 | 0.7991 | 6.4161 | 6.4163 |
| (0.024, 0.316, −0.024) | 0.7935 | 0.7936 | 6.4162 | 6.4163 |
| (0.044, 0.359, −0.102) | 0.7974 | 0.7976 | 6.4160 | 6.4161 |
| (−0.009, 0.379, 0.257) | 0.7973 | 0.7973 | 6.4133 | 6.4132 |
| (−0.007, 0.396, 0.211) | 0.7987 | 0.7987 | 6.4140 | 6.4139 |
| (0.024, 0.316, 0.226) | 0.7932 | 0.7932 | 6.4136 | 6.4136 |
| (0.044, 0.359, 0.148) | 0.7973 | 0.7974 | 6.4150 | 6.4149 |
| (−0.009, −0.496, 0.007) | 0.8026 | 0.8026 | 6.4159 | 6.4159 |
| (−0.007, −0.479, −0.039) | 0.8025 | 0.8025 | 6.4159 | 6.4159 |
| (0.024, 0.441, −0.024) | 0.8016 | 0.8017 | 6.4160 | 6.4162 |
| (0.044, 0.484, −0.102) | 0.8017 | 0.8018 | 6.4158 | 6.4158 |
| (−0.009, −0.496, 0.257) | 0.8022 | 0.8023 | 6.4141 | 6.4141 |
| (−0.007, −0.479, 0.211) | 0.8022 | 0.8023 | 6.4148 | 6.4148 |
| (0.024, 0.441, 0.226) | 0.8014 | 0.8014 | 6.4143 | 6.4142 |
| (0.044, 0.484, 0.148) | 0.8016 | 0.8017 | 6.4155 | 6.4155 |
| (−0.009, −0.496, −0.493) | 0.8019 | 0.8019 | 6.4123 | 6.4123 |
| (−0.007, −0.479, 0.461) | 0.8018 | 0.8018 | 6.4124 | 6.4124 |
| (0.024, 0.441, 0.476) | 0.8010 | 0.8010 | 6.4123 | 6.4123 |
| (0.044, 0.484, 0.398) | 0.8012 | 0.8013 | 6.4130 | 6.4129 |
| (0.491, 0.003, 0.007) | 0.7795 | 0.7795 | 6.4096 | 6.4096 |
| (0.494, 0.021, −0.039) | 0.7795 | 0.7795 | 6.4097 | 6.4096 |
| (−0.476, −0.059, −0.024) | 0.7794 | 0.7794 | 6.4099 | 6.4099 |
| (−0.456, −0.016, −0.102) | 0.7798 | 0.7798 | 6.4099 | 6.4099 |
| (0.491, 0.003, 0.257) | 0.7808 | 0.7808 | 6.4102 | 6.4102 |
| (0.494, 0.021, 0.211) | 0.7805 | 0.7805 | 6.4101 | 6.4102 |
| (−0.476, −0.059, 0.226) | 0.7801 | 0.7801 | 6.4103 | 6.4102 |
| (−0.456, −0.016, 0.148) | 0.7796 | 0.7796 | 6.4103 | 6.4102 |
| (0.491, 0.003, −0.493) | 0.7818 | 0.7818 | 6.4107 | 6.4107 |
| (0.494, 0.021, 0.461) | 0.7818 | 0.7817 | 6.4108 | 6.4107 |
| (−0.476, −0.059, 0.476) | 0.7815 | 0.7815 | 6.4109 | 6.4109 |
| (−0.456, −0.016, 0.398) | 0.7812 | 0.7812 | 6.4110 | 6.4110 |
| (0.491, 0.129, 0.007) | 0.7780 | 0.7781 | 6.4106 | 6.4107 |
| (0.494, 0.146, −0.039) | 0.7776 | 0.7776 | 6.4108 | 6.4108 |
| (−0.476, 0.066, −0.024) | 0.7786 | 0.7785 | 6.4099 | 6.4099 |
| (−0.456, 0.109, −0.102) | 0.7773 | 0.7773 | 6.4104 | 6.4103 |

Over all the bands, weighted by how near each level is to its edge, the root mean square miss is 0.3 meV. The series doesn't overshoot the calculated edges.

### Valleys and band edges

A valley is a minimum of a band's distance from the gap. Minima with a barrier of under 15 meV between them count as one valley, which is placed at a point of symmetry if it holds one, and its depth is that of its lowest point. These lie within 0.3 eV of their edge. Copies are those that symmetry makes, less any that are joined in that way, and more copies or bands hold more carriers at the same energy. Each band here holds one electron to a cell, since the two spins are counted apart.

| Carriers | k | Depth (eV) | Copies | Bands |
| --- | --- | --- | --- | --- |
| holes | (0, 0.5, 0) | 0.000 | 1 | 2 |
| holes | (0, 0.5, 0) | 0.023 | 1 | 2 |
| holes | (0, 0.5, 0) | 0.157 | 1 | 2 |
| holes | (0, 0.5, 0) | 0.201 | 1 | 2 |
| holes | (0, 0, 0.5) | 0.215 | 1 | 2 |
| electrons | (0, 0, 0) | 0.000 | 1 | 6 |

The highest valence band is 0.04 eV wide among the calculated points, and the lowest conduction band 0.01 eV.

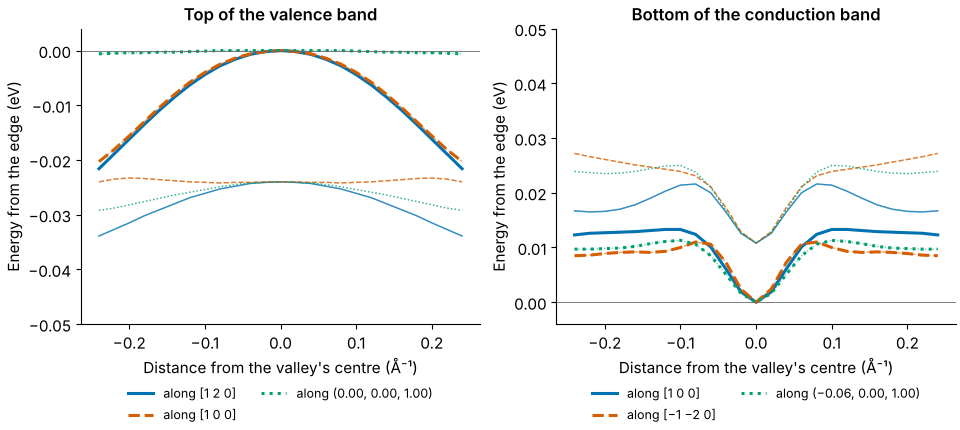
The interpolated bands of Cs3MgZnNiF9 (F1) near each edge, in r²SCAN+U, along the three principal axes of that side's conductivity. Thick lines are the band at the edge, and thin ones any of the next three that come into view. The two panels have their own scales.

The band at the holes' edge, in eV from that edge, through k = (0, 0.5, 0):

| Distance (Å⁻¹) | Along [1 2 0] | Along [1 0 0] | Along (0.00, 0.00, 1.00) |
| --- | --- | --- | --- |
| −0.24 | −0.0216 | −0.0203 | −0.0006 |
| −0.22 | −0.0189 | −0.0181 | −0.0005 |
| −0.20 | −0.0162 | −0.0156 | −0.0004 |
| −0.18 | −0.0135 | −0.0130 | −0.0004 |
| −0.16 | −0.0109 | −0.0104 | −0.0003 |
| −0.14 | −0.0085 | −0.0080 | −0.0003 |
| −0.12 | −0.0063 | −0.0058 | −0.0002 |
| −0.10 | −0.0044 | −0.0040 | −0.0001 |
| −0.08 | −0.0028 | −0.0025 | 0.0000 |
| −0.06 | −0.0016 | −0.0014 | 0.0000 |
| −0.04 | −0.0007 | −0.0006 | 0.0000 |
| −0.02 | −0.0002 | −0.0002 | 0.0000 |
| 0.00 | 0.0000 | 0.0000 | 0.0000 |
| 0.02 | −0.0002 | −0.0002 | 0.0000 |
| 0.04 | −0.0007 | −0.0006 | 0.0000 |
| 0.06 | −0.0016 | −0.0014 | 0.0000 |
| 0.08 | −0.0028 | −0.0025 | 0.0000 |
| 0.10 | −0.0044 | −0.0040 | −0.0001 |
| 0.12 | −0.0063 | −0.0058 | −0.0002 |
| 0.14 | −0.0085 | −0.0080 | −0.0003 |
| 0.16 | −0.0109 | −0.0104 | −0.0003 |
| 0.18 | −0.0135 | −0.0130 | −0.0004 |
| 0.20 | −0.0162 | −0.0156 | −0.0004 |
| 0.22 | −0.0189 | −0.0181 | −0.0005 |
| 0.24 | −0.0216 | −0.0203 | −0.0006 |

Its rise is its mean move away from the gap at ±0.04 Å⁻¹, and a parabola has m/mₑ = 3.81 eV Å² × k² over that rise. These masses are the fitted series' at this one point, and the next section's average over all the warm carriers.

| Along | Rise (meV) | Mass (mₑ) |
| --- | --- | --- |
| [1 2 0] | 0.70 | 8.7 |
| [1 0 0] | 0.60 | 10 |
| (0.00, 0.00, 1.00) | 0.00 | flat |

The band at the electrons' edge, in eV from that edge, through k = (0, 0, 0):

| Distance (Å⁻¹) | Along [1 0 0] | Along [−1 −2 0] | Along (−0.06, 0.00, 1.00) |
| --- | --- | --- | --- |
| −0.24 | 0.0123 | 0.0085 | 0.0097 |
| −0.22 | 0.0126 | 0.0086 | 0.0097 |
| −0.20 | 0.0127 | 0.0089 | 0.0098 |
| −0.18 | 0.0128 | 0.0091 | 0.0099 |
| −0.16 | 0.0129 | 0.0092 | 0.0102 |
| −0.14 | 0.0131 | 0.0091 | 0.0107 |
| −0.12 | 0.0133 | 0.0093 | 0.0111 |
| −0.10 | 0.0133 | 0.0100 | 0.0113 |
| −0.08 | 0.0124 | 0.0110 | 0.0106 |
| −0.06 | 0.0101 | 0.0106 | 0.0085 |
| −0.04 | 0.0061 | 0.0073 | 0.0051 |
| −0.02 | 0.0019 | 0.0024 | 0.0016 |
| 0.00 | 0.0000 | 0.0000 | 0.0000 |
| 0.02 | 0.0019 | 0.0024 | 0.0016 |
| 0.04 | 0.0061 | 0.0073 | 0.0051 |
| 0.06 | 0.0101 | 0.0106 | 0.0085 |
| 0.08 | 0.0124 | 0.0110 | 0.0106 |
| 0.10 | 0.0133 | 0.0100 | 0.0113 |
| 0.12 | 0.0133 | 0.0093 | 0.0111 |
| 0.14 | 0.0131 | 0.0091 | 0.0107 |
| 0.16 | 0.0129 | 0.0092 | 0.0102 |
| 0.18 | 0.0128 | 0.0091 | 0.0099 |
| 0.20 | 0.0127 | 0.0089 | 0.0098 |
| 0.22 | 0.0126 | 0.0086 | 0.0097 |
| 0.24 | 0.0123 | 0.0085 | 0.0097 |

Its rises and masses are found in the same way.

| Along | Rise (meV) | Mass (mₑ) |
| --- | --- | --- |
| [1 0 0] | 6.10 | 1.0 |
| [−1 −2 0] | 7.30 | 0.84 |
| (−0.06, 0.00, 1.00) | 5.10 | 1.2 |

### Effective masses

The mass that counts for conduction averages over every valley and band that the carriers occupy. With one time τ between collisions, σ = ne²τ/m, so the calculated σ/τ and n give the tensor 1/m without any knowledge of τ.

For holes at 300 K, BoltzTraP2 returned these densities and conductivities, with σ/τ in 10¹⁶ S/(m s):

| Fermi level into the band (eV) | Holes per cm³ | xx | xy | xz | yy | yz | zz |
| --- | --- | --- | --- | --- | --- | --- | --- |
| −0.320 | 1.17×10¹⁶ | 0.0005 | 0.0000 | 0.0000 | 0.0003 | 0.0000 | 0.0000 |
| −0.300 | 2.53×10¹⁶ | 0.0011 | 0.0000 | 0.0000 | 0.0007 | 0.0000 | 0.0000 |
| −0.280 | 5.49×10¹⁶ | 0.0023 | 0.0000 | 0.0000 | 0.0014 | 0.0000 | 0.0000 |
| −0.260 | 1.19×10¹⁷ | 0.0050 | 0.0000 | 0.0000 | 0.0031 | 0.0000 | 0.0001 |
| −0.240 | 2.58×10¹⁷ | 0.0108 | 0.0000 | 0.0000 | 0.0067 | 0.0000 | 0.0002 |
| −0.220 | 5.59×10¹⁷ | 0.0234 | 0.0000 | 0.0001 | 0.0146 | 0.0000 | 0.0005 |
| −0.200 | 1.21×10¹⁸ | 0.0508 | 0.0000 | 0.0001 | 0.0316 | 0.0000 | 0.0010 |
| −0.180 | 2.63×10¹⁸ | 0.1100 | 0.0000 | 0.0003 | 0.0684 | 0.0000 | 0.0022 |
| −0.160 | 5.69×10¹⁸ | 0.2382 | 0.0000 | 0.0006 | 0.1481 | 0.0000 | 0.0048 |
| −0.140 | 1.23×10¹⁹ | 0.5152 | 0.0000 | 0.0014 | 0.3204 | 0.0000 | 0.0103 |
| −0.120 | 2.67×10¹⁹ | 1.1115 | 0.0000 | 0.0030 | 0.6911 | 0.0000 | 0.0223 |
| −0.100 | 5.75×10¹⁹ | 2.3849 | 0.0000 | 0.0065 | 1.4823 | 0.0000 | 0.0479 |

Between those rows, the 1.0×10¹⁷ holes per cm³ of a net doping of 10¹⁷ have this σ/τ, in the same unit:

```
    0.004189     0.000000     0.000011
    0.000000     0.002606     0.000000
    0.000011     0.000000     0.000084
```

Dividing by ne²/mₑ = 0.2818, also in that unit, gives 1/m in 1/mₑ:

```
    0.01487     0.00000     0.00004
    0.00000     0.00925     0.00000
    0.00004     0.00000     0.00030
```

Its principal masses are over 30 along [−1 −2 0], over 30 along [−1 0 0] and over 30 along (0.00, 0.00, 1.00). The conductivity mass of grains side by side is their harmonic mean, 123 mₑ, which says only that the band is flat and its carriers are localised. The Fermi level lies 0.264 eV from the edge, inside the gap, where one parabolic band of free electrons would hold 9.04×10¹⁴ per cm³. The density-of-states mass is therefore (1.00×10¹⁷/9.04×10¹⁴)^(2/3) = 23.0 mₑ.

With four different tenths of the k-points left out of the fit, though never the two at the edges, the conductivity mass is 125.4, 125.1, 122.5 and 123.3. Its largest change, 2.5 mₑ, is taken as the error from the sampling.

For electrons at 300 K, BoltzTraP2 returned these densities and conductivities, with σ/τ in 10¹⁶ S/(m s):

| Fermi level into the band (eV) | Electrons per cm³ | xx | xy | xz | yy | yz | zz |
| --- | --- | --- | --- | --- | --- | --- | --- |
| −0.330 | 1.43×10¹⁶ | 0.0002 | 0.0000 | 0.0000 | 0.0003 | 0.0000 | 0.0001 |
| −0.310 | 3.11×10¹⁶ | 0.0003 | 0.0000 | 0.0000 | 0.0007 | 0.0000 | 0.0003 |
| −0.290 | 6.73×10¹⁶ | 0.0007 | 0.0000 | 0.0000 | 0.0015 | 0.0000 | 0.0006 |
| −0.270 | 1.46×10¹⁷ | 0.0016 | 0.0000 | 0.0000 | 0.0033 | 0.0000 | 0.0013 |
| −0.250 | 3.16×10¹⁷ | 0.0035 | 0.0000 | 0.0000 | 0.0071 | 0.0000 | 0.0028 |
| −0.230 | 6.86×10¹⁷ | 0.0075 | 0.0000 | 0.0001 | 0.0154 | 0.0000 | 0.0061 |
| −0.210 | 1.49×10¹⁸ | 0.0163 | 0.0000 | 0.0002 | 0.0334 | 0.0000 | 0.0132 |
| −0.190 | 3.22×10¹⁸ | 0.0353 | 0.0000 | 0.0004 | 0.0724 | 0.0000 | 0.0286 |
| −0.170 | 6.98×10¹⁸ | 0.0764 | 0.0000 | 0.0009 | 0.1569 | 0.0000 | 0.0619 |
| −0.150 | 1.51×10¹⁹ | 0.1655 | 0.0000 | 0.0019 | 0.3397 | 0.0000 | 0.1342 |
| −0.130 | 3.27×10¹⁹ | 0.3582 | 0.0000 | 0.0040 | 0.7341 | 0.0000 | 0.2905 |
| −0.110 | 7.05×10¹⁹ | 0.7738 | 0.0000 | 0.0088 | 1.5811 | −0.0001 | 0.6281 |

Between those rows, the 1.0×10¹⁷ electrons per cm³ of a net doping of 10¹⁷ have this σ/τ, in the same unit:

```
    0.001085     0.000000     0.000012
    0.000000     0.002240     0.000000
    0.000012     0.000000     0.000878
```

Dividing by ne²/mₑ = 0.2818, also in that unit, gives 1/m in 1/mₑ:

```
    0.00385     0.00000     0.00004
    0.00000     0.00795     0.00000
    0.00004     0.00000     0.00312
```

Its principal masses are over 30 along [−1 0 0], over 30 along [−1 −2 0] and over 30 along (−0.06, 0.00, 1.00). The conductivity mass of grains side by side is their harmonic mean, 201 mₑ, which says only that the band is flat and its carriers are localised. The Fermi level lies 0.280 eV from the edge, inside the gap, where one parabolic band of free electrons would hold 5.01×10¹⁴ per cm³. The density-of-states mass is therefore (1.00×10¹⁷/5.01×10¹⁴)^(2/3) = 34.2 mₑ.

With four different tenths of the k-points left out of the fit, though never the two at the edges, the conductivity mass is 203.2, 208.0, 200.8 and 200.6. Its largest change, 6.9 mₑ, is taken as the error from the sampling. BoltzTraP2's four fits and sums, for both carriers, took 21 s on 4 CPUs (Intel Xeon).

Hotter carriers reach further from the edge, where a band is no longer a parabola and other valleys begin:

| Carriers | T (K) | Lightest | Middle | Heaviest | Conductivity mass | Density-of-states mass |
| --- | --- | --- | --- | --- | --- | --- |
| holes | 300 | over 30 | over 30 | over 30 | over 30 | 23.0 |
| holes | 600 | over 30 | over 30 | over 30 | over 30 | 17.0 |
| holes | 900 | over 30 | over 30 | over 30 | over 30 | 13.7 |
| electrons | 300 | over 30 | over 30 | over 30 | over 30 | over 30 |
| electrons | 600 | over 30 | over 30 | over 30 | over 30 | 20.2 |
| electrons | 900 | over 30 | over 30 | over 30 | over 30 | 14.3 |

### Polarons

A carrier in a polar crystal polarises the ions round it, and drags that cloud along. The coupling comes from the gap between the electronic permittivity ε∞ and the static one ε₀, which were calculated with the infrared response:

```
    2.337     0.000     0.005
    0.000     2.323     0.000
    0.005     0.000     2.328
```

```
    6.672     0.000     0.219
    0.000     5.776     0.000
    0.219     0.000     5.847
```

For long waves along x, y and z the longitudinal modes are the zeros of ε(ω), and each contributes a part of 1/ε∞ − 1/ε₀, here divided by three for the mean over the directions. The strongest are:

| Wave along | Energy (meV) | Frequency (THz) | Part of 1/ε∞ − 1/ε₀ |
| --- | --- | --- | --- |
| y | 59.3 | 14.34 | 0.0464 |
| z | 59.4 | 14.36 | 0.0397 |
| x | 57.1 | 13.81 | 0.0253 |
| x | 60.9 | 14.74 | 0.0208 |
| x | 12.8 | 3.09 | 0.0122 |
| y | 16.1 | 3.89 | 0.0117 |
| z | 19.3 | 4.66 | 0.0086 |
| x | 44.6 | 10.79 | 0.0078 |
| z | 15.6 | 3.77 | 0.0075 |
| z | 37.3 | 9.01 | 0.0074 |
| y | 33.4 | 8.08 | 0.0070 |
| x | 53.6 | 12.96 | 0.0063 |
| x | 28.1 | 6.81 | 0.0058 |
| y | 38.0 | 9.18 | 0.0056 |
| z | 51.8 | 12.54 | 0.0054 |
| y | 28.3 | 6.85 | 0.0046 |
| z | 34.9 | 8.43 | 0.0037 |
| z | 28.0 | 6.78 | 0.0027 |
| y | 34.6 | 8.37 | 0.0026 |
| y | 25.9 | 6.27 | 0.0025 |
| z | 55.2 | 13.34 | 0.0023 |
| z | 32.4 | 7.84 | 0.0023 |
| x | 53.3 | 12.90 | 0.0020 |
| y | 20.2 | 4.89 | 0.0019 |
| x | 14.6 | 3.52 | 0.0019 |
| x | 30.8 | 7.45 | 0.0015 |
| x | 31.9 | 7.70 | 0.0015 |
| y | 22.3 | 5.38 | 0.0013 |
| z | 20.4 | 4.94 | 0.0013 |
| x | 38.8 | 9.39 | 0.0013 |

All of them add up to 0.2646. They are replaced by the one phonon that a slow carrier would absorb as often, which is 36.4 meV at 300 K.

The holes and the electrons have a mass over 30, so they are localised already, and the models of a polaron and a hydrogen-like dopant don't apply to them.

### The undoped crystal

A band holds carriers as N = 2(m kT/2πħ²)^(3/2) levels at its edge would, with m the density-of-states mass above. Heat then excites nᵢ = √(N_c N_v) exp(−E_g/2kT) of each kind. The gap is 5.605 eV, as these bands have it, and is kept at its value for atoms at rest.

| T (K) | N_c (per cm³) | N_v (per cm³) | E_g/2kT | nᵢ (per cm³) | Fermi level above the valence top (eV) |
| --- | --- | --- | --- | --- | --- |
| 300 | 5.01×10²¹ | 2.78×10²¹ | 108.41 | 3.09×10⁻²⁶ | 2.795 |
| 600 | 6.45×10²¹ | 4.99×10²¹ | 54.20 | 0.0163 | 2.796 |
| 900 | 7.07×10²¹ | 6.65×10²¹ | 36.14 | 1.39×10⁶ | 2.800 |

### Limits

A mass's error bar is its largest change when a tenth of the k-points is left out of the fit. That covers the sampling alone, and not the functional or the model. Any open shell's filling is the one in which the run settled, and wasn't compared with others. No Boltzmann mobility is given. Moments that heat has disordered would scatter the carriers and change their bands, which this calculation leaves out. Whether the crystal can be doped is a question for its defects.
